# Phonon polaritons: KV12Ag2Au9O36, polymorph S420

The nominal charges in KV12Ag2Au9O36 are K +1, V +5, Ag +1, Au +1 and O -2.

The modes are from r²SCAN+rVV10, and the response to a field from r²SCAN, in our DFT code.

Light and a polar vibration of the same frequency mix into a phonon polariton. Its wave vector is k = 2πν√ε(ν), where ε(ν) is ε∞ plus each mode's S/(ν₀² − ν²). The strengths S follow from the Born charges and the modes, and are printed in the log of the infrared spectrum.

With ε∞ of 4.996, 6.051 and 5.925 along x, y and z, and without damping, these give the following. A dash marks a negative permittivity, at which no wave travels. Only the diagonal is used, which is approximate in a crystal of this low symmetry.

| cm⁻¹ | ε xx | ε yy | ε zz | k/2π along x, y, z's fields (cm⁻¹) |
| --- | --- | --- | --- | --- |
| 15.4 | 7.25 | 11.01 | 11.40 | 41 51 52 |
| 30.4 | 7.19 | 12.34 | 12.19 | 81 107 106 |
| 45.4 | 7.01 | 9.81 | 9.93 | 120 142 143 |
| 60.4 | 7.52 | 8.35 | 8.46 | 166 175 176 |
| 75.4 | 7.34 | 33.28 | 9.02 | 204 435 227 |
| 90.4 | 5.61 | 6.47 | 9.28 | 214 230 275 |
| 105.4 | 7.44 | 8.83 | 8.98 | 288 313 316 |
| 120.4 | 7.87 | 10.86 | 11.33 | 338 397 405 |
| 135.4 | 6.00 | 10.75 | 9.77 | 332 444 423 |
| 150.4 | 5.89 | 5.51 | 1.78 | 365 353 200 |
| 165.4 | 6.42 | 9.84 | 8.60 | 419 519 485 |
| 180.4 | 6.32 | 8.07 | 9.28 | 453 513 550 |
| 195.4 | 6.14 | 8.26 | 2.56 | 484 562 313 |
| 210.4 | 6.61 | 8.75 | 8.51 | 541 622 614 |
| 225.4 | 6.79 | 8.37 | 9.00 | 588 652 676 |
| 240.4 | 6.78 | 11.91 | 10.20 | 626 830 768 |
| 255.4 | 6.73 | 8.06 | 6.30 | 663 725 641 |
| 270.4 | 6.15 | 9.16 | 7.68 | 671 818 749 |
| 285.4 | 3.71 | 10.44 | 1.55 | 550 922 356 |
| 300.4 | 8.14 | 9.36 | 9.11 | 857 919 907 |
| 315.4 | 8.61 | 6.85 | 6.47 | 926 826 802 |
| 330.4 | -187.94 | 7.77 | 5.20 | – 921 753 |
| 345.4 | 2.28 | 7.61 | 7.46 | 522 953 943 |
| 360.4 | 3.71 | 8.18 | 8.08 | 694 1031 1025 |
| 375.4 | 5.16 | 8.32 | 8.21 | 853 1083 1076 |
| 390.4 | 5.60 | 8.56 | 8.48 | 924 1142 1137 |
| 405.4 | 5.85 | 8.77 | 8.71 | 981 1201 1197 |
| 420.4 | 6.04 | 8.99 | 8.94 | 1033 1260 1257 |
| 435.4 | 6.22 | 9.24 | 9.17 | 1086 1323 1319 |
| 450.4 | 6.31 | 9.42 | 9.44 | 1131 1383 1384 |
| 465.4 | 6.49 | 9.27 | 9.55 | 1185 1417 1438 |
| 480.4 | 6.74 | 9.79 | 9.60 | 1247 1503 1489 |
| 495.4 | 7.95 | 10.02 | 10.47 | 1397 1568 1603 |
| 510.4 | 5.84 | 10.39 | 9.67 | 1233 1645 1587 |
| 525.4 | 6.38 | 11.20 | 11.44 | 1327 1758 1777 |
| 540.4 | 6.37 | 11.27 | 9.80 | 1364 1814 1692 |
| 555.4 | 6.85 | 9.73 | 17.16 | 1454 1732 2300 |
| 570.4 | 6.82 | 11.09 | 11.09 | 1490 1899 1900 |
| 585.4 | 6.98 | 12.39 | 12.56 | 1547 2061 2075 |
| 600.4 | 7.15 | 13.86 | 14.16 | 1605 2235 2259 |
| 615.4 | 7.32 | 15.97 | 16.43 | 1665 2460 2494 |
| 630.4 | 7.52 | 19.62 | 20.34 | 1729 2792 2843 |
| 645.4 | 7.75 | 27.88 | 29.20 | 1797 3408 3487 |
| 660.4 | 8.04 | 67.61 | 71.84 | 1872 5430 5597 |
| 675.4 | 8.32 | -60.05 | -64.53 | 1948 – – |
| 690.4 | 8.74 | -13.51 | -14.97 | 2042 – – |
| 705.4 | 9.29 | -4.58 | -5.31 | 2150 – – |
| 720.4 | 10.12 | -0.25 | -0.17 | 2291 – – |
| 735.4 | 9.69 | -5.91 | -14.62 | 2289 – – |
| 750.4 | 12.69 | 2.82 | 0.28 | 2674 1260 395 |
| 765.4 | 14.45 | 2.54 | 2.13 | 2910 1219 1117 |
| 780.4 | 22.82 | 3.94 | 3.48 | 3728 1550 1456 |
| 795.4 | 21.44 | 5.13 | 4.69 | 3683 1802 1723 |
| 810.4 | 947.30 | 19.31 | 11.39 | 24943 3561 2735 |
| 825.4 | -15.52 | 6.18 | 5.67 | – 2052 1965 |
| 840.4 | -9.91 | 3.74 | 1.20 | – 1624 919 |
| 855.4 | -5.11 | 2.32 | 0.80 | – 1302 763 |
| 870.4 | -1.01 | 1.12 | -0.92 | – 922 – |
| 885.4 | 48.49 | 3.70 | 9.78 | 6166 1703 2769 |
| 900.4 | 0.00 | 2.48 | 3.72 | – 1417 1735 |
| 915.4 | 4.47 | 20.49 | 13.28 | 1935 4144 3336 |
| 930.4 | -0.02 | 6.45 | 6.82 | – 2362 2431 |
| 945.4 | 2.17 | -15.95 | -19.34 | 1394 – – |
| 960.4 | 162.40 | 6.23 | 4.76 | 12239 2396 2095 |
| 975.4 | 2.24 | 8.97 | 7.92 | 1461 2922 2745 |
| 990.4 | 13.27 | 9.93 | 9.35 | 3608 3122 3028 |
| 1005.4 | 3.04 | -48.55 | -39.35 | 1752 – – |
| 1020.4 | 2.23 | -2.12 | -1.06 | 1524 – – |
| 1035.4 | 2.72 | 0.84 | 0.74 | 1707 950 890 |
| 1050.4 | 2.97 | 2.00 | 2.02 | 1811 1486 1493 |
| 1065.4 | 3.16 | 2.65 | 2.66 | 1893 1736 1737 |
| 1080.4 | 3.30 | 3.09 | 3.07 | 1964 1899 1894 |
| 1095.4 | 3.43 | 3.41 | 3.37 | 2027 2021 2011 |
| 1110.4 | 3.53 | 3.65 | 3.60 | 2086 2121 2107 |
| 1125.4 | 3.62 | 3.85 | 3.79 | 2142 2207 2190 |
| 1140.4 | 3.70 | 4.01 | 3.94 | 2194 2283 2264 |
| 1155.4 | 3.77 | 4.15 | 4.07 | 2245 2353 2331 |
| 1170.4 | 3.84 | 4.27 | 4.18 | 2293 2418 2394 |
| 1185.4 | 3.90 | 4.37 | 4.28 | 2340 2478 2453 |
| 1200.4 | 3.95 | 4.46 | 4.37 | 2386 2536 2510 |
| 1215.4 | 4.00 | 4.55 | 4.45 | 2431 2591 2564 |
| 1230.4 | 4.05 | 4.62 | 4.52 | 2475 2645 2616 |
| 1245.4 | 4.09 | 4.69 | 4.59 | 2518 2696 2667 |
| 1260.4 | 4.12 | 4.75 | 4.64 | 2560 2747 2716 |
| 1275.4 | 4.16 | 4.81 | 4.70 | 2601 2796 2765 |
| 1290.4 | 4.19 | 4.86 | 4.75 | 2642 2844 2812 |
| 1305.4 | 4.22 | 4.91 | 4.80 | 2683 2891 2859 |

Where some of the whole tensor's principal values are negative and others positive the crystal is hyperbolic, and guides light on cones. These are the ranges over which the number of negative values stays the same, leaving out those narrower than 3 cm⁻¹:

| From (cm⁻¹) | To (cm⁻¹) | Signs |
| --- | --- | --- |
| 670 | 725 | one principal value negative |
| 726 | 730 | one principal value negative |
| 734 | 754 | one principal value negative |
| 755 | 759 | one principal value negative |
| 759 | 776 | one principal value negative |
| 776 | 786 | one principal value negative |
| 789 | 803 | one principal value negative |
| 805 | 811 | one principal value negative |
| 817 | 830 | two negative |
| 830 | 834 | one principal value negative |
| 834 | 837 | two negative |
| 841 | 845 | one principal value negative |
| 849 | 854 | two negative |
| 854 | 860 | one principal value negative |
| 861 | 868 | one principal value negative |
| 877 | 881 | one principal value negative |
| 886 | 894 | one principal value negative |
| 894 | 902 | one principal value negative |
| 924 | 930 | one principal value negative |
| 944 | 951 | one principal value negative |
| 961 | 965 | one principal value negative |
| 1004 | 1010 | one principal value negative |
| 1013 | 1044 | one principal value negative |

A flat face binds a surface polariton near where ε rises through −1, and a small sphere resonates where it rises through −2. Taking each axis as if it were isotropic, and leaving out crossings that lie within 1 cm⁻¹ of a mode with strength along that axis:

| Axis | ε = −1 (cm⁻¹) | ε = −2 (cm⁻¹) |
| --- | --- | --- |
| x | 342, 789, 815, 830, 843, 870, 891, 897, 928, 963, 1011 | 341, 788, 815, 830, 843, 865, 890, 896, 927, 963 |
| y | 291, 717, 738, 756, 847, 853, 870, 880, 896, 948, 986, 1024 | 291, 714, 737, 847, 852, 870, 880, 896, 948, 986, 1021 |
| z | 150, 718, 745, 818, 847, 854, 870, 878, 949, 985, 1021, 1029 | 715, 742, 847, 853, 870, 949, 985, 1018, 1028 |

With a break of under 0.5 cm⁻¹ taken as none, the widest band in which ε is under −1 is 845.0–870.4 cm⁻¹ along x, 669.6–717.5 cm⁻¹ along y and 669.6–718.0 cm⁻¹ along z. Such a band can end within 1 cm⁻¹ of a mode, and so at a crossing that the table leaves out.

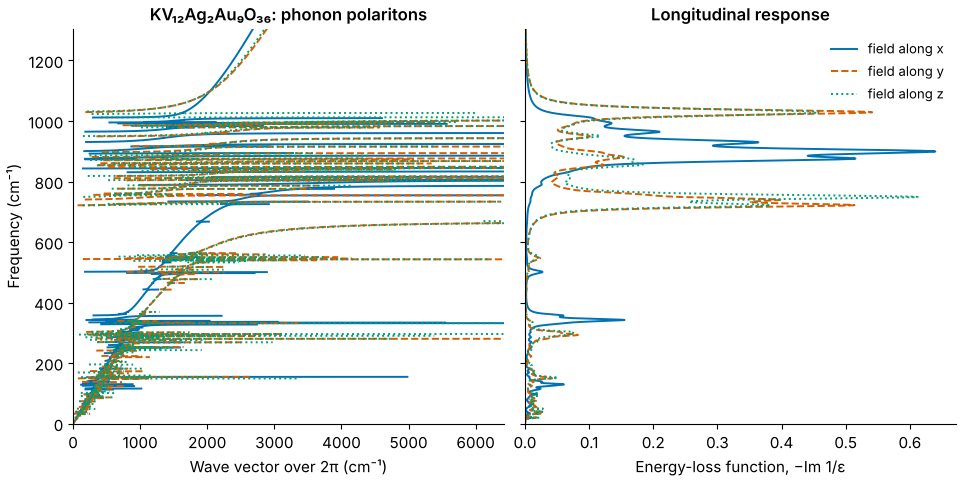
Left: the dispersion of light in polymorph S420 of KV12Ag2Au9O36, without damping, for a field along each Cartesian axis. No wave travels where a curve is missing. Right: the energy-loss function with the assumed widths, which peaks at the longitudinal frequencies.

The widest ranges over which it is hyperbolic without a break, on a grid with steps of 0.22 cm⁻¹, are 734–873, 670–725 and 1013–1044 cm⁻¹.
